# Permittivity and Born charges: Na2Li3In2Cu3Ag2Sn4S2O12, polymorph F1

The nominal charges in Na2Li3In2Cu3Ag2Sn4S2O12 are Na +1, Li +1, In +1, Cu +1, Ag +1, Sn +4, S -2 and O -2.

The state of this polymorph that was run is F1-1.

## The electrons' response

A steady field polarises the electrons while the nuclei stay where they are. Density-functional perturbation theory gives that response, local fields included, here in r²SCAN in our DFT code, starting from a mesh of 7×4×4 k-points. The cell is the one that was relaxed for the vibrations, in r²SCAN+rVV10, and the axes are its Cartesian ones. The gap in this run is 0.70 eV. Our DFT code warns that this mesh is coarse for a field, which can put ε∞ off by several percent.

It printed the following, with the sites numbered from 0 in the order Li1, Li2, Li3, O1, O2, O3, O4, O5, O6, O7, O8, O9, O10, O11, O12, Na1, Na2, S1, S2, Cu1, Cu2, Cu3, Ag1, Ag2, In1, In2, Sn1, Sn2, Sn3, Sn4.

```
  ε∞ (high-frequency dielectric tensor):
        9.168448    -0.134532    -0.211605
       -0.134532     4.788024    -0.054912
       -0.211605    -0.054912     5.209311
  Born effective charges Z* (e; rows j = field, columns β = displacement):
    site 0:
         0.97124    0.04578    0.02352
         0.09909    1.39691   -0.03095
        -0.01199   -0.09124    0.78541
    site 1:
         1.01856   -0.07526    0.03417
         0.00663    1.41592   -0.13158
        -0.02965   -0.20995    0.82259
    site 2:
         1.16660   -0.09056   -0.05917
        -0.04887    0.96662    0.05299
        -0.04374    0.04616    1.54840
    site 3:
        -2.30062   -0.10961    0.51441
        -0.19490   -2.33551   -0.59654
         0.21849   -0.69723   -2.00833
    site 4:
        -1.81515    0.65126    0.29069
         0.59917   -3.66369   -0.15187
         0.09197    0.07834   -1.75022
    site 5:
        -2.09329   -0.01356   -0.44719
        -0.14753   -2.25899   -0.38528
        -0.52042   -0.96813   -2.03398
    site 6:
        -2.16523   -0.36292    0.04092
        -0.33467   -1.61314   -0.50629
        -0.13358   -0.60469   -3.13433
    site 7:
        -1.66699    0.45700    0.04532
         0.46347   -2.94537    0.50841
         0.02311    0.58649   -2.01902
    site 8:
        -2.19273    0.06842   -0.17803
         0.05632   -2.01779    0.29628
        -0.24452    0.12149   -1.78040
    site 9:
        -2.17467   -0.10000    0.20742
        -0.27934   -1.89504   -0.22080
         0.27597    0.07883   -1.97336
    site 10:
        -1.73796    0.20343    0.09069
         0.15488   -1.57101   -0.00138
         0.14406   -0.04632   -2.76091
    site 11:
        -2.25160    0.11587   -0.28207
         0.05029   -2.48696    0.34350
        -0.22816    0.37328   -1.56210
    site 12:
        -2.32286   -0.15756   -0.03120
        -0.23945   -2.57827    0.04947
        -0.16778    0.01585   -2.09289
    site 13:
        -2.26304    0.51596    0.16262
         0.46606   -1.71957   -0.23226
         0.29764   -0.36959   -2.61124
    site 14:
        -2.03969    0.11407    0.33159
        -0.35054   -2.74972   -0.66441
         0.11177   -0.40665   -1.68741
    site 15:
         1.14157   -0.00278    0.05283
        -0.00890    1.28394   -0.28065
        -0.06437   -0.34216    1.47299
    site 16:
         1.04181   -0.14218    0.04586
        -0.01229    1.35191   -0.20817
        -0.02339   -0.22069    1.62417
    site 17:
        -2.93221    0.06842   -0.08479
         0.13829   -1.28410    0.33865
        -0.01194    0.10663   -2.82326
    site 18:
        -3.56986   -0.00212    0.41809
         0.13091   -1.34234    0.36792
         0.05902    0.31224   -2.15798
    site 19:
         0.94289   -0.33943   -0.14436
         0.00735    1.25299    0.17672
         0.01413    0.10372    0.55882
    site 20:
         1.06665   -0.26388    0.62771
        -0.19684    0.71944    0.46812
         0.36738    0.79106    0.63288
    site 21:
         0.73698    0.26405   -0.46230
        -0.06053    1.06382    0.20941
        -0.26518    0.48986    0.46966
    site 22:
         0.82284   -0.49236   -0.36709
        -0.11694    1.25603    0.26645
        -0.16125    0.15029    0.66526
    site 23:
         0.48618    0.19213   -0.01003
         0.12990    0.09570   -0.08267
        -0.24731    0.03224    0.48676
    site 24:
         2.52028   -0.01529   -0.44710
        -0.04861    1.93462    0.29078
         0.32648   -0.10907    1.46309
    site 25:
         2.95327    0.07951   -0.01130
        -0.16833    2.73733    0.50640
        -0.01369    0.91568    3.47653
    site 26:
         3.96682   -0.04007   -0.05522
        -0.30652    3.87759   -0.18234
        -0.26351    0.14665    4.10958
    site 27:
         4.38556    0.08686   -0.54826
         0.14484    3.02406    0.48019
         0.58663    0.34177    4.93862
    site 28:
         4.30822   -0.43347    0.15668
         0.11699    3.49881    0.07014
        -0.16557   -0.24899    4.01502
    site 29:
         3.99645   -0.22171    0.08558
        -0.04994    4.58582   -0.75022
         0.07942   -0.37587    3.32563
  Z* charge neutrality: 6.516e-2 e pre-enforcement
  solved inside a basis spanned on kpoints, on 12×8×8 k-points, which do not settle them: ε∞ is read to err by 6.0e-2, Z* by 1.2e-1 e
```

From the change between its meshes, our DFT code puts the error of ε∞ at 0.06 and that of the charges at 0.12 e.

The principal values of the electronic permittivity ε∞ are 4.775, 5.207 and 9.184, with a mean of 6.389. Their square roots, 2.185, 2.282 and 3.030, are the refractive indices well below the gap and above the vibrations.

## Born charges

A Born charge Z*(αβ) is the dipole along α that appears for each Å that the atom moves along β, which is also the force along β in a field along α. The charges have to sum to zero over the cell. Our DFT code's raw ones missed that by 0.065 e, which it took off itself. The printed tensors come to the following in e, for one atom of each site:

| Site | Atoms | Mean | Principal values of the symmetric part |
| --- | --- | --- | --- |
| Li1 | 1 | 1.051 | 0.78 0.96 1.41 |
| Li2 | 1 | 1.086 | 0.78 1.02 1.46 |
| Li3 | 1 | 1.227 | 0.94 1.18 1.56 |
| O1 | 1 | -2.215 | -2.86 -2.43 -1.35 |
| O2 | 1 | -2.410 | -3.86 -1.87 -1.50 |
| O3 | 1 | -2.129 | -3.00 -2.07 -1.31 |
| O4 | 1 | -2.304 | -3.34 -2.26 -1.31 |
| O5 | 1 | -2.210 | -3.30 -1.90 -1.43 |
| O6 | 1 | -1.997 | -2.35 -2.03 -1.62 |
| O7 | 1 | -2.014 | -2.37 -2.00 -1.68 |
| O8 | 1 | -2.023 | -2.78 -1.84 -1.46 |
| O9 | 1 | -2.100 | -2.68 -2.24 -1.39 |
| O10 | 1 | -2.331 | -2.69 -2.27 -2.03 |
| O11 | 1 | -2.198 | -2.94 -2.24 -1.41 |
| O12 | 1 | -2.159 | -2.97 -2.13 -1.37 |
| Na1 | 1 | 1.299 | 1.05 1.14 1.70 |
| Na2 | 1 | 1.339 | 1.02 1.25 1.75 |
| S1 | 1 | -2.347 | -2.97 -2.82 -1.25 |
| S2 | 1 | -2.357 | -3.61 -2.25 -1.21 |
| Cu1 | 1 | 0.918 | 0.53 0.87 1.36 |
| Cu2 | 1 | 0.806 | -0.18 1.14 1.46 |
| Cu3 | 1 | 0.757 | 0.09 0.94 1.24 |
| Ag1 | 1 | 0.915 | 0.47 0.75 1.53 |
| Ag2 | 1 | 0.356 | 0.04 0.38 0.65 |
| In1 | 1 | 1.973 | 1.44 1.95 2.53 |
| In2 | 1 | 3.056 | 2.30 2.95 3.91 |
| Sn1 | 1 | 3.985 | 3.71 4.01 4.23 |
| Sn2 | 1 | 4.116 | 2.93 4.39 5.03 |
| Sn3 | 1 | 3.941 | 3.45 4.03 4.34 |
| Sn4 | 1 | 3.969 | 3.11 3.97 4.83 |

The mean Born charges are +1.12 on Li (nominally +1), -2.17 on O (nominally -2), +1.32 on Na (nominally +1), -2.35 on S (nominally -2), +0.83 on Cu (nominally +1), +0.64 on Ag (nominally +1), +2.51 on In (nominally +1) and +4.00 on Sn (nominally +4). A Born charge differs from the ion's own charge because electrons shift along the bonds as their lengths change. The nominal charges are only those assumed for the formula, and needn't be the ions' own.

## The lattice's part

In a slow field the ions move too, along the modes that were calculated for the vibrations at Γ. A mode with the mass-weighted eigenvector e has the dipole p(α) = Σ Z*(αβ) e(β)/√m, summed over the atoms, and adds 4π(e²/4πε₀) p(α) p(β)/(V ω²) to the permittivity, where e²/4πε₀ = 14.400 eV Å.

For the mode that adds most, at 38 cm⁻¹ (A), |p|² is 0.01386 e²/amu, ω² is 0.00533 eV/Å²/amu and V is 422.32 Å³. So it adds 4π × 14.400 × 0.01386/(422.32 × 0.00533) = 1.114 to the trace, or 0.371 to the mean. All the real modes that carry a dipole follow.

| cm⁻¹ | Symmetry | Dipole p (e/√amu) | Δε xx | yy | zz | yz | xz | xy | Mean |
| --- | --- | --- | --- | --- | --- | --- | --- | --- | --- |
| 38.1 | A | 0.0806 0.0846 0.0147 | 0.522 | 0.575 | 0.017 | 0.100 | 0.095 | 0.548 | 0.371 |
| 54.7 | A | -0.0470 0.1256 -0.0445 | 0.086 | 0.615 | 0.077 | -0.218 | 0.082 | -0.230 | 0.259 |
| 56.5 | A | 0.0070 -0.0001 -0.0209 | 0.002 | 0.000 | 0.016 | 0.000 | -0.005 | 0.000 | 0.006 |
| 61.0 | A | -0.0224 0.0137 0.0014 | 0.016 | 0.006 | 0.000 | 0.001 | -0.001 | -0.010 | 0.007 |
| 68.3 | A | 0.0820 -0.0100 -0.1060 | 0.168 | 0.003 | 0.281 | 0.027 | -0.217 | -0.021 | 0.150 |
| 77.0 | A | 0.0163 -0.0131 0.0415 | 0.005 | 0.003 | 0.034 | -0.011 | 0.013 | -0.004 | 0.014 |
| 80.1 | A | 0.1230 -0.1358 -0.0343 | 0.275 | 0.335 | 0.021 | 0.085 | -0.077 | -0.303 | 0.210 |
| 84.2 | A | -0.1053 0.0792 0.0599 | 0.182 | 0.103 | 0.059 | 0.078 | -0.104 | -0.137 | 0.115 |
| 89.2 | A | -0.0116 0.0359 0.0396 | 0.002 | 0.019 | 0.023 | 0.021 | -0.007 | -0.006 | 0.015 |
| 91.0 | A | 0.0496 -0.1059 -0.0757 | 0.035 | 0.158 | 0.081 | 0.113 | -0.053 | -0.074 | 0.091 |
| 97.0 | A | 0.0051 0.0318 0.0905 | 0.000 | 0.012 | 0.101 | 0.036 | 0.006 | 0.002 | 0.038 |
| 97.9 | A | 0.0799 -0.0013 0.0126 | 0.077 | 0.000 | 0.002 | 0.000 | 0.012 | -0.001 | 0.026 |
| 101.5 | A | -0.1613 -0.0962 -0.0491 | 0.294 | 0.105 | 0.027 | 0.053 | 0.090 | 0.176 | 0.142 |
| 104.0 | A | 0.0332 0.0700 0.0790 | 0.012 | 0.053 | 0.067 | 0.060 | 0.028 | 0.025 | 0.044 |
| 109.0 | A | -0.0204 -0.0855 0.0128 | 0.004 | 0.072 | 0.002 | -0.011 | -0.003 | 0.017 | 0.026 |
| 119.3 | A | -0.0017 0.0829 0.0272 | 0.000 | 0.056 | 0.006 | 0.018 | 0.000 | -0.001 | 0.021 |
| 126.5 | A | -0.0581 0.0039 -0.0431 | 0.025 | 0.000 | 0.014 | -0.001 | 0.018 | -0.002 | 0.013 |
| 131.0 | A | 0.1310 -0.0062 -0.0088 | 0.117 | 0.000 | 0.001 | 0.000 | -0.008 | -0.006 | 0.039 |
| 131.7 | A | 0.0081 0.0225 0.1629 | 0.000 | 0.003 | 0.178 | 0.025 | 0.009 | 0.001 | 0.061 |
| 135.1 | A | 0.1317 -0.0008 -0.0315 | 0.111 | 0.000 | 0.006 | 0.000 | -0.026 | -0.001 | 0.039 |
| 141.9 | A | -0.1388 -0.2079 -0.0308 | 0.112 | 0.250 | 0.005 | 0.037 | 0.025 | 0.167 | 0.122 |
| 143.1 | A | 0.0806 0.0492 -0.2706 | 0.037 | 0.014 | 0.417 | -0.076 | -0.124 | 0.023 | 0.156 |
| 147.6 | A | 0.1621 0.1530 0.1350 | 0.141 | 0.125 | 0.098 | 0.111 | 0.117 | 0.133 | 0.121 |
| 152.2 | A | 0.4569 -0.0794 0.0483 | 1.050 | 0.032 | 0.012 | -0.019 | 0.111 | -0.182 | 0.364 |
| 158.6 | A | 0.0086 0.0888 0.0767 | 0.000 | 0.037 | 0.027 | 0.032 | 0.003 | 0.004 | 0.021 |
| 165.0 | A | -0.2642 -0.1621 0.0250 | 0.299 | 0.112 | 0.003 | -0.017 | -0.028 | 0.183 | 0.138 |
| 172.2 | A | -0.1024 -0.1020 0.1058 | 0.041 | 0.041 | 0.044 | -0.042 | -0.043 | 0.041 | 0.042 |
| 181.9 | A | -0.4133 0.2078 -0.0241 | 0.601 | 0.152 | 0.002 | -0.018 | 0.035 | -0.302 | 0.252 |
| 185.3 | A | -0.0308 -0.5250 -0.0552 | 0.003 | 0.935 | 0.010 | 0.098 | 0.006 | 0.055 | 0.316 |
| 189.3 | A | -0.0236 0.2175 -0.1983 | 0.002 | 0.154 | 0.128 | -0.140 | 0.015 | -0.017 | 0.094 |
| 191.8 | A | 0.0070 -0.0721 -0.0900 | 0.000 | 0.016 | 0.026 | 0.021 | -0.002 | -0.002 | 0.014 |
| 200.2 | A | -0.1179 0.1964 0.0798 | 0.040 | 0.112 | 0.019 | 0.046 | -0.027 | -0.067 | 0.057 |
| 205.5 | A | -0.0550 0.2571 0.0191 | 0.008 | 0.182 | 0.001 | 0.014 | -0.003 | -0.039 | 0.064 |
| 206.3 | A | 0.1022 0.1048 -0.0029 | 0.029 | 0.030 | 0.000 | -0.001 | -0.001 | 0.029 | 0.020 |
| 210.5 | A | -0.0655 0.0229 0.2013 | 0.011 | 0.001 | 0.107 | 0.012 | -0.035 | -0.004 | 0.040 |
| 221.0 | A | -0.1830 -0.0133 0.2394 | 0.080 | 0.000 | 0.137 | -0.008 | -0.104 | 0.006 | 0.072 |
| 224.1 | A | 0.2058 -0.1882 -0.4261 | 0.098 | 0.082 | 0.421 | 0.186 | -0.203 | -0.090 | 0.200 |
| 226.1 | A | 0.1752 0.5094 0.2046 | 0.070 | 0.591 | 0.095 | 0.238 | 0.082 | 0.203 | 0.252 |
| 235.9 | A | -0.3491 0.0175 0.0076 | 0.255 | 0.001 | 0.000 | 0.000 | -0.006 | -0.013 | 0.085 |
| 244.7 | A | 0.1584 -0.1252 0.3488 | 0.049 | 0.030 | 0.237 | -0.085 | 0.107 | -0.039 | 0.105 |
| 247.5 | A | 0.0872 0.1262 0.2412 | 0.014 | 0.030 | 0.111 | 0.058 | 0.040 | 0.021 | 0.052 |
| 252.6 | A | -0.0221 -0.0446 0.2233 | 0.001 | 0.004 | 0.091 | -0.018 | -0.009 | 0.002 | 0.032 |
| 259.1 | A | -0.0343 -0.2274 0.2204 | 0.002 | 0.090 | 0.084 | -0.087 | -0.013 | 0.014 | 0.059 |
| 268.7 | A | 0.1837 -0.1387 0.1245 | 0.054 | 0.031 | 0.025 | -0.028 | 0.037 | -0.041 | 0.037 |
| 274.0 | A | 0.4818 -0.1607 0.0138 | 0.360 | 0.040 | 0.000 | -0.003 | 0.010 | -0.120 | 0.134 |
| 281.6 | A | 0.2386 -0.4271 -0.2564 | 0.084 | 0.268 | 0.097 | 0.161 | -0.090 | -0.150 | 0.149 |
| 291.4 | A | 0.1899 0.2509 0.0420 | 0.049 | 0.086 | 0.002 | 0.014 | 0.011 | 0.065 | 0.046 |
| 300.7 | A | -0.1820 -0.0601 0.0562 | 0.043 | 0.005 | 0.004 | -0.004 | -0.013 | 0.014 | 0.017 |
| 307.7 | A | -0.3914 -0.0357 -0.4714 | 0.189 | 0.002 | 0.274 | 0.021 | 0.227 | 0.017 | 0.155 |
| 312.8 | A | 0.1552 -0.4087 0.5141 | 0.029 | 0.199 | 0.315 | -0.250 | 0.095 | -0.076 | 0.181 |
| 325.7 | A | -0.1009 -0.1269 0.2290 | 0.011 | 0.018 | 0.058 | -0.032 | -0.025 | 0.014 | 0.029 |
| 326.6 | A | 0.2829 0.0548 -0.1065 | 0.087 | 0.003 | 0.012 | -0.006 | -0.033 | 0.017 | 0.034 |
| 334.8 | A | -0.4883 -0.2807 -0.0004 | 0.248 | 0.082 | 0.000 | 0.000 | 0.000 | 0.143 | 0.110 |
| 344.3 | A | 0.5531 -0.2410 -0.4651 | 0.301 | 0.057 | 0.213 | 0.110 | -0.253 | -0.131 | 0.190 |
| 357.3 | A | 0.2620 -0.2191 0.5671 | 0.063 | 0.044 | 0.293 | -0.113 | 0.136 | -0.052 | 0.133 |
| 376.9 | A | -0.1191 0.0767 -0.0890 | 0.012 | 0.005 | 0.006 | -0.006 | 0.009 | -0.007 | 0.008 |
| 383.3 | A | 0.0140 -0.0455 0.0256 | 0.000 | 0.002 | 0.001 | -0.001 | 0.000 | -0.001 | 0.001 |
| 407.3 | A | -0.2306 -0.1556 -0.3728 | 0.037 | 0.017 | 0.098 | 0.041 | 0.060 | 0.025 | 0.051 |
| 420.9 | A | -0.4149 0.0888 -0.0538 | 0.113 | 0.005 | 0.002 | -0.003 | 0.015 | -0.024 | 0.040 |
| 425.1 | A | 0.1994 0.4157 -0.2962 | 0.026 | 0.111 | 0.057 | -0.079 | -0.038 | 0.053 | 0.065 |
| 436.3 | A | -0.0673 -0.2518 0.3936 | 0.003 | 0.039 | 0.095 | -0.061 | -0.016 | 0.010 | 0.045 |
| 441.7 | A | -0.1175 0.0734 -0.6891 | 0.008 | 0.003 | 0.284 | -0.030 | 0.048 | -0.005 | 0.098 |
| 448.8 | A | 0.1278 -0.2650 -0.1598 | 0.009 | 0.041 | 0.015 | 0.024 | -0.012 | -0.020 | 0.022 |
| 453.4 | A | 0.3337 -0.0301 -0.2181 | 0.063 | 0.001 | 0.027 | 0.004 | -0.041 | -0.006 | 0.030 |
| 459.7 | A | 0.0810 -0.6812 0.3342 | 0.004 | 0.256 | 0.062 | -0.126 | 0.015 | -0.030 | 0.107 |
| 464.5 | A | 0.8269 -0.3569 -0.0438 | 0.369 | 0.069 | 0.001 | 0.008 | -0.020 | -0.159 | 0.146 |
| 469.9 | A | -0.1098 -0.5729 -0.1481 | 0.006 | 0.173 | 0.012 | 0.045 | 0.009 | 0.033 | 0.064 |
| 471.8 | A | -0.0071 0.6264 0.0330 | 0.000 | 0.205 | 0.001 | 0.011 | 0.000 | -0.002 | 0.069 |
| 478.4 | A | 0.3654 -0.0987 -0.4057 | 0.068 | 0.005 | 0.084 | 0.020 | -0.075 | -0.018 | 0.052 |
| 502.6 | A | -0.5124 -0.1347 -0.2826 | 0.121 | 0.008 | 0.037 | 0.018 | 0.067 | 0.032 | 0.055 |
| 506.5 | A | 0.4681 -0.6951 -0.5069 | 0.099 | 0.219 | 0.117 | 0.160 | -0.108 | -0.148 | 0.145 |
| 509.5 | A | 0.1294 -0.1631 0.8264 | 0.008 | 0.012 | 0.307 | -0.060 | 0.048 | -0.009 | 0.109 |
| 511.6 | A | 0.0978 -0.0223 -0.4341 | 0.004 | 0.000 | 0.084 | 0.004 | -0.019 | -0.001 | 0.029 |
| 526.8 | A | 0.9171 0.7582 -0.2373 | 0.353 | 0.241 | 0.024 | -0.076 | -0.091 | 0.292 | 0.206 |
| 529.4 | A | 0.4752 -0.3303 -0.1759 | 0.094 | 0.045 | 0.013 | 0.024 | -0.035 | -0.065 | 0.051 |
| 538.0 | A | -0.3505 0.1664 0.0137 | 0.049 | 0.011 | 0.000 | 0.001 | -0.002 | -0.023 | 0.020 |
| 540.4 | A | -0.2245 -0.1752 -0.7058 | 0.020 | 0.012 | 0.199 | 0.049 | 0.063 | 0.016 | 0.077 |
| 558.6 | A | 0.1919 0.2912 0.5711 | 0.014 | 0.032 | 0.122 | 0.062 | 0.041 | 0.021 | 0.056 |
| 564.2 | A | -0.2412 1.0506 0.0330 | 0.021 | 0.404 | 0.000 | 0.013 | -0.003 | -0.093 | 0.142 |
| 571.6 | A | 0.2693 0.3146 0.2459 | 0.026 | 0.035 | 0.022 | 0.028 | 0.024 | 0.030 | 0.028 |
| 597.5 | A | 0.1304 -0.0281 0.2840 | 0.006 | 0.000 | 0.026 | -0.003 | 0.012 | -0.001 | 0.011 |
| 604.5 | A | 0.0272 -0.2045 -0.0643 | 0.000 | 0.013 | 0.001 | 0.004 | -0.001 | -0.002 | 0.005 |
| 617.3 | A | 0.1827 -0.0984 -0.0776 | 0.010 | 0.003 | 0.002 | 0.002 | -0.004 | -0.005 | 0.005 |
| 620.8 | A | 0.1156 0.2743 -0.1631 | 0.004 | 0.023 | 0.008 | -0.014 | -0.006 | 0.010 | 0.012 |
| 630.1 | A | -0.0357 0.0743 0.0123 | 0.000 | 0.002 | 0.000 | 0.000 | 0.000 | -0.001 | 0.001 |
| 645.0 | A | -0.1699 0.1472 0.1105 | 0.008 | 0.006 | 0.003 | 0.005 | -0.005 | -0.007 | 0.006 |
| 656.4 | A | 0.0617 0.0430 0.2460 | 0.001 | 0.001 | 0.016 | 0.003 | 0.004 | 0.001 | 0.006 |

With ε∞, the static permittivity is:

```
17.121  -0.442  -0.376
-0.442  12.763   0.598
-0.376   0.598  11.311
```

Its principal values are 11.09, 12.91 and 17.20, with a mean of 13.73, of which the lattice gives 53%. It is the value at fixed cell shape, harmonic and at 0 K.

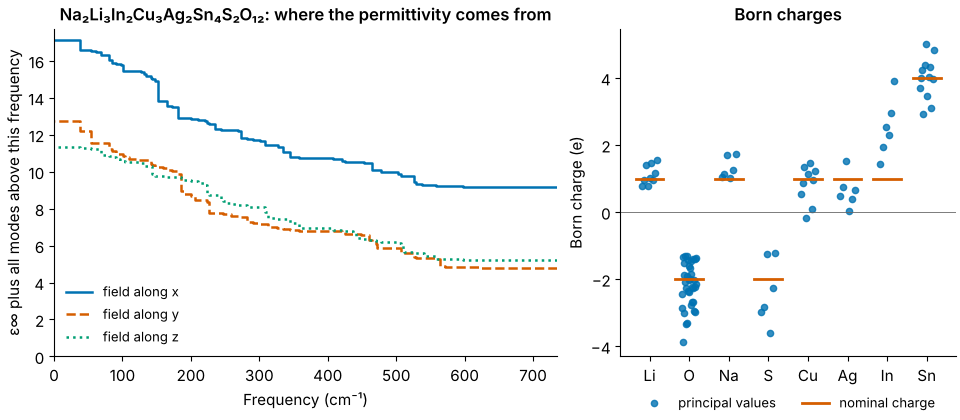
Left: the diagonal entries of the permittivity of polymorph F1 of Na2Li3In2Cu3Ag2Sn4S2O12, as ε∞ plus what each real polar mode adds, summed from the highest mode down, so that they reach the static values at zero frequency. Right: the three principal values of the Born charge of each site, by element.

## Longitudinal modes

A long longitudinal wave of polarisation carries its own field, which stiffens it. For a wave along the unit vector q, the dynamical matrix gains 4π(e²/4πε₀) (q·p)(q·p)′/(V q·ε∞·q) between any two polar modes. The table has the polar modes' frequencies in cm⁻¹, in order, without that field and for waves along each axis. A row needn't be one mode throughout, since the field mixes them.

| No field | q along x | q along y | q along z |
| --- | --- | --- | --- |
| 38.1 | 38.6 | 38.9 | 38.1 |
| 54.7 | 54.8 | 56.1 | 54.9 |
| 56.5 | 56.5 | 56.5 | 56.5 |
| 61.0 | 61.0 | 61.0 | 61.0 |
| 68.3 | 68.6 | 68.3 | 69.1 |
| 77.0 | 77.0 | 77.0 | 77.1 |
| 80.1 | 80.7 | 81.1 | 80.2 |
| 84.2 | 84.6 | 84.6 | 84.4 |
| 89.2 | 89.2 | 89.3 | 89.3 |
| 91.0 | 91.1 | 91.6 | 91.3 |
| 97.0 | 97.0 | 97.1 | 97.5 |
| 97.9 | 98.1 | 97.9 | 97.9 |
| 101.5 | 102.4 | 101.9 | 101.6 |
| 104.0 | 104.0 | 104.3 | 104.3 |
| 109.0 | 109.0 | 109.4 | 109.0 |
| 119.3 | 119.3 | 119.6 | 119.4 |
| 126.5 | 126.5 | 126.5 | 126.5 |
| 131.0 | 131.3 | 131.0 | 131.0 |
| 131.7 | 131.7 | 131.7 | 132.5 |
| 135.1 | 135.4 | 135.1 | 135.1 |
| 141.9 | 142.2 | 142.8 | 141.9 |
| 143.1 | 143.2 | 143.3 | 145.3 |
| 147.6 | 147.9 | 148.4 | 148.8 |
| 152.2 | 156.9 | 152.4 | 152.4 |
| 158.6 | 158.6 | 158.8 | 158.9 |
| 165.0 | 167.0 | 165.6 | 165.0 |
| 172.2 | 172.5 | 172.4 | 172.5 |
| 181.9 | 185.2 | 182.2 | 181.9 |
| 185.3 | 186.8 | 188.5 | 185.3 |
| 189.3 | 189.4 | 191.6 | 190.2 |
| 191.8 | 191.8 | 194.3 | 192.1 |
| 200.2 | 200.5 | 201.4 | 200.3 |
| 205.5 | 205.6 | 206.2 | 205.6 |
| 206.3 | 206.6 | 208.8 | 206.3 |
| 210.5 | 210.6 | 210.6 | 211.2 |
| 221.0 | 221.5 | 221.1 | 221.5 |
| 224.1 | 224.8 | 224.4 | 225.6 |
| 226.1 | 226.9 | 235.7 | 230.0 |
| 235.9 | 238.4 | 236.2 | 235.9 |
| 244.7 | 245.3 | 245.4 | 246.2 |
| 247.5 | 247.7 | 248.3 | 249.6 |
| 252.6 | 252.6 | 252.7 | 254.6 |
| 259.1 | 259.2 | 260.8 | 261.1 |
| 268.7 | 269.0 | 269.2 | 269.2 |
| 274.0 | 277.3 | 274.5 | 274.0 |
| 281.6 | 283.1 | 286.2 | 283.1 |
| 291.4 | 292.1 | 294.3 | 291.5 |
| 300.7 | 301.1 | 300.8 | 300.7 |
| 307.7 | 309.9 | 307.7 | 309.5 |
| 312.8 | 313.3 | 317.7 | 319.4 |
| 325.7 | 325.8 | 326.2 | 326.4 |
| 326.6 | 327.5 | 326.8 | 328.0 |
| 334.8 | 337.5 | 337.0 | 334.8 |
| 344.3 | 350.6 | 346.3 | 347.8 |
| 357.3 | 359.6 | 358.8 | 367.3 |
| 376.9 | 377.2 | 377.0 | 377.2 |
| 383.3 | 383.3 | 383.3 | 383.3 |
| 407.3 | 408.0 | 407.7 | 409.6 |
| 420.9 | 422.7 | 421.0 | 421.0 |
| 425.1 | 425.9 | 427.2 | 426.2 |
| 436.3 | 436.3 | 437.0 | 437.3 |
| 441.7 | 441.9 | 441.8 | 447.8 |
| 448.8 | 448.9 | 449.4 | 450.5 |
| 453.4 | 454.2 | 453.4 | 454.8 |
| 459.7 | 459.7 | 462.2 | 462.8 |
| 464.5 | 469.6 | 465.6 | 464.6 |
| 469.9 | 471.7 | 470.8 | 470.4 |
| 471.8 | 471.8 | 478.3 | 471.8 |
| 478.4 | 480.8 | 485.0 | 481.3 |
| 502.6 | 504.0 | 502.7 | 503.0 |
| 506.5 | 508.9 | 509.3 | 507.2 |
| 509.5 | 510.2 | 511.6 | 511.1 |
| 511.6 | 511.8 | 513.6 | 523.7 |
| 526.8 | 528.8 | 529.0 | 528.3 |
| 529.4 | 536.2 | 536.8 | 531.1 |
| 538.0 | 539.9 | 539.4 | 538.0 |
| 540.4 | 550.4 | 543.1 | 551.6 |
| 558.6 | 559.7 | 559.0 | 564.2 |
| 564.2 | 566.1 | 571.1 | 569.9 |
| 571.6 | 574.4 | 597.5 | 587.9 |
| 597.5 | 597.9 | 602.1 | 603.8 |
| 604.5 | 604.5 | 614.0 | 607.4 |
| 617.3 | 617.8 | 617.9 | 617.6 |
| 620.8 | 621.1 | 629.5 | 623.1 |
| 630.1 | 630.1 | 637.4 | 630.1 |
| 645.0 | 645.4 | 649.0 | 645.5 |
| 656.4 | 656.5 | 656.7 | 659.1 |

The Lyddane–Sachs–Teller relation checks the bookkeeping: the product of the squared frequencies with the field, over that without it, has to equal ε(0)/ε∞ along q. Along x the product is 1.867, and 17.121/9.168 = 1.867. Along y the product is 2.666, and 12.763/4.788 = 2.666. Along z the product is 2.171, and 11.311/5.209 = 2.171.

Over all directions the highest polar vibration reaches 660 cm⁻¹, against 656 without the field.

## Error bars

The response was calculated again on the same structure in HSE06, from a mesh of 4×3×3, to see how much rests on the functional. That run printed:

```
  ε∞ (high-frequency dielectric tensor):
        8.026426    -0.158429    -0.099484
       -0.158429     4.390026    -0.084557
       -0.099484    -0.084557     4.765297
  Born effective charges Z* (e; rows j = field, columns β = displacement):
    site 0:
         0.99683    0.06407    0.02767
         0.11028    1.38261   -0.02405
        -0.01052   -0.09805    0.81780
    site 1:
         1.03820   -0.07472    0.02902
         0.00552    1.40772   -0.10744
        -0.03357   -0.20797    0.85719
    site 2:
         1.18405   -0.08397   -0.04402
        -0.04560    0.96865    0.02781
        -0.03791    0.02754    1.52875
    site 3:
        -2.31782   -0.11458    0.46403
        -0.18545   -2.29149   -0.58984
         0.22074   -0.66200   -2.02826
    site 4:
        -1.81772    0.67686    0.29670
         0.60662   -3.63866   -0.17156
         0.09442    0.05314   -1.78163
    site 5:
        -2.09582   -0.01278   -0.43943
        -0.14223   -2.25946   -0.35353
        -0.50611   -0.90790   -2.04065
    site 6:
        -2.19159   -0.37729    0.01039
        -0.34102   -1.61920   -0.50854
        -0.14439   -0.60629   -3.11947
    site 7:
        -1.68292    0.47542    0.04264
         0.46521   -2.91823    0.48434
         0.02966    0.59032   -2.04806
    site 8:
        -2.18526    0.05884   -0.19075
         0.04009   -2.01031    0.28505
        -0.26039    0.17092   -1.79212
    site 9:
        -2.17802   -0.09968    0.21258
        -0.27703   -1.88331   -0.19463
         0.26243    0.08170   -1.96060
    site 10:
        -1.74421    0.20229    0.08468
         0.15873   -1.59490    0.02843
         0.13667   -0.04467   -2.72543
    site 11:
        -2.26704    0.10941   -0.27677
         0.03748   -2.46210    0.34249
        -0.23190    0.38297   -1.56028
    site 12:
        -2.32111   -0.17884   -0.04167
        -0.24427   -2.60676    0.08303
        -0.16643    0.02071   -2.08302
    site 13:
        -2.26478    0.53558    0.17485
         0.49255   -1.73917   -0.20534
         0.28970   -0.35955   -2.57883
    site 14:
        -2.06572    0.10026    0.31922
        -0.34385   -2.68704   -0.64273
         0.10410   -0.39106   -1.70664
    site 15:
         1.17073    0.00460    0.06001
        -0.00360    1.29089   -0.26921
        -0.06425   -0.33310    1.49966
    site 16:
         1.06521   -0.15020    0.03969
        -0.01166    1.36576   -0.19931
        -0.02419   -0.20838    1.63027
    site 17:
        -2.82166    0.08041   -0.15135
         0.13372   -1.26052    0.32744
        -0.01663    0.10235   -2.78311
    site 18:
        -3.48024    0.00028    0.39493
         0.12120   -1.33567    0.36588
         0.07127    0.31645   -2.18783
    site 19:
         0.91559   -0.35520   -0.08338
        -0.01758    1.14402    0.15680
         0.05154    0.12282    0.51306
    site 20:
         0.98625   -0.26510    0.58170
        -0.19977    0.66689    0.44110
         0.33153    0.71970    0.62228
    site 21:
         0.73654    0.25884   -0.37855
        -0.03456    0.98683    0.19383
        -0.24488    0.43378    0.41233
    site 22:
         0.78018   -0.49575   -0.39373
        -0.12023    1.18546    0.25730
        -0.17872    0.15207    0.62316
    site 23:
         0.50593    0.18203    0.13049
         0.12566    0.06015   -0.06762
        -0.22317    0.02642    0.43590
    site 24:
         2.23036   -0.03958   -0.50698
        -0.05220    1.91402    0.30720
         0.34112   -0.06243    1.43797
    site 25:
         2.93982    0.10350    0.00499
        -0.16948    2.77931    0.46932
        -0.00209    0.88852    3.44398
    site 26:
         4.02824   -0.04880   -0.04097
        -0.30268    3.89509   -0.14286
        -0.25265    0.10336    4.18814
    site 27:
         4.44274    0.08623   -0.50961
         0.13542    3.09605    0.42385
         0.56447    0.32989    4.94177
    site 28:
         4.36050   -0.42455    0.13355
         0.12900    3.56053    0.01784
        -0.16549   -0.25337    4.04606
    site 29:
         4.05275   -0.21757    0.05008
        -0.07025    4.60283   -0.73507
         0.06564   -0.38789    3.39760
  Z* charge neutrality: 2.163e-1 e pre-enforcement
  solved inside a basis spanned on kpoints, on 8×6×6 k-points, which do not settle them: ε∞ is read to err by 2.1e-1, Z* by 2.3e-1 e
```

Its mean ε∞ is 5.7272, and its Born charges differ from the first run's by at most 0.290 e. Our DFT code puts this run's own error in ε∞ at 0.21.

The mean of ε∞ is 6.39 ± 0.06. Worked out again, it changes by 0.060 with ε∞ raised by the program's estimate of its error. With the field's response in HSE06 instead it is 5.73, which the error bar leaves out.

The mean static permittivity is 13.73 ± 0.37. Worked out again, it changes by 0.035 with every frequency raised by 0.18%, as the tests moved the first frozen mode, with its noise added in quadrature; by 0.361 with the Born charges raised by the program's estimate of their error; by 0.060 with ε∞ raised by the program's estimate of its error. In quadrature those give 0.368. With the field's response in HSE06 instead it is 12.91, which the error bar leaves out.

By our DFT code's own warning the response is unsettled on its k-mesh, so the true error from the mesh may be several times these bars.

The error bars are numerical, and rounded up. They leave out the functional's own error, which is usually the larger, and all effects of temperature.

```
Our DFT code, HSE06, ε∞ and the Born charges: 30 atoms (P1 at rest), 4×3×3 k-points, 500 eV, 8.7 min on one NVIDIA GB200 GPU
Our DFT code, r²SCAN, ε∞ and the Born charges: 30 atoms (P1 at rest), 7×4×4 k-points, 500 eV, 6.5 min on one NVIDIA GB200 GPU
```

## Limits

The static value is harmonic, at 0 K and fixed cell shape, and leaves out any conduction by ions or electrons. The gap in r²SCAN is 0.70 eV. Such functionals usually make gaps too narrow, which makes ε∞ too high. At a narrow gap ε∞ converges slowly with the k-points, and our DFT code's own estimate of that error, on which the error bars rest, can be too small.
